# The electronic properties of each polymorph of ScTl8FeBr12Cl2

The nominal charges in ScTl8FeBr12Cl2 are Sc +3, Tl +1, Fe +3, Br -1 and Cl -1. A search with a learned interatomic potential found its low states, of which a few were chosen to stand for the rest. The states were relaxed in DFT (VASP 6.6.1, r²SCAN+rVV10, PAW, a cutoff of 600 eV, no spin-orbit coupling and no U), keeping their symmetry. They were picked by the potential's energies, as the lowest states of the close polymorphs and of some unlike ones, with samples of the orderings, so some low states are left out. The relaxations used a coarser k-mesh than the final energies and bands. Spins started parallel, so other magnetic orders weren't tried here. A structure is given by its space group, its conventional cell in Å and degrees, and one atom of each site, with its Wyckoff position and fractional coordinates. Wave vectors and meshes refer to the primitive cell that was calculated, which isn't always the one printed. An atom's neighbours are those within 1.2 times the distance of its nearest, with each distance scaled by the two atoms' covalent radii, and any within the sum of those radii.

The states, with their space group (at a looser tolerance than in the listed structures), their energy in meV per atom above the lowest in DFT and in the learned potential, their volume in Å³/atom, and their r²SCAN+rVV10 gap in eV:
F1-1 (one ordering of polymorph F1), P21: 0.0, 0.0, 31.25, 1.09, spin-polarised
F1-131 (an ordering of polymorph F1), P1: +1.8, +1.7, 31.25, 1.06, spin-polarised
F2-1 (one ordering of polymorph F2), P-1: +2.8, +0.4, 31.50, 1.01, spin-polarised
F1-833 (an ordering of polymorph F1), P1: +3.3, +3.5, 31.30, 1.00, spin-polarised
S812 (an ordered state of polymorph S1031), P1: +5.0, +6.2, 30.60, 1.15, spin-polarised
F2-121 (an ordering of polymorph F2), P1: +5.2, +2.7, 31.52, 0.97, spin-polarised
F1-1970 (an ordering of polymorph F1), P1: +5.4, +5.5, 31.42, 1.06, spin-polarised
F3-1 (one ordering of polymorph F3), P-1: +5.8, +3.2, 31.79, 0.97, spin-polarised
S921 (an ordered state), P1: +5.8, +7.1, 30.67, 1.12, spin-polarised
S721 (an ordered state), P1: +6.0, +5.6, 31.70, 1.12, spin-polarised
S985 (an ordered state of polymorph S1031), P1: +6.1, +7.6, 30.72, 1.14, spin-polarised
S1031 (an ordered state), P1: +6.9, +7.9, 30.56, 1.14, spin-polarised
S703 (an ordered state), P-1: +7.1, +5.5, 31.79, 1.09, spin-polarised
F3-166 (an ordering of polymorph F3), P1: +7.3, +4.8, 31.84, 0.97, spin-polarised
F2-580 (an ordering of polymorph F2), P1: +7.3, +4.8, 31.56, 0.97, spin-polarised
F1-SQS (a special quasirandom structure of polymorph F1), P1: +7.5, +7.1, 31.47, 1.07, spin-polarised
S928 (an ordered state of polymorph S721), P1: +8.0, +7.2, 31.79, 1.09, spin-polarised
S940 (an ordered state), P1: +8.2, +7.3, 31.77, 1.06, spin-polarised
F3-642 (an ordering of polymorph F3), P1: +9.5, +7.0, 31.91, 0.93, spin-polarised
F2-1089 (an ordering of polymorph F2), P1: +9.9, +7.3, 31.69, 1.01, spin-polarised
S1024 (an ordered state), P1: +10.3, +7.9, 31.97, 1.08, spin-polarised
F3-929 (an ordering of polymorph F3), P1: +10.6, +8.2, 31.78, 0.97, spin-polarised
S1120 (an ordered state of polymorph S703), P1: +10.7, +8.6, 32.15, 1.10, spin-polarised
S1217 (an ordered state), P1: +11.5, +9.2, 32.02, 1.06, spin-polarised
S1375 (an ordered state of polymorph S1085), P1: +11.6, +10.1, 31.80, 1.07, spin-polarised
S1852 (an ordered state), P1: +13.9, +17.1, 31.75, 1.03, spin-polarised
S1900 (an ordered state), Pc: +22.3, +21.9, 32.18, 0.90, spin-polarised
S1932 (an ordered state), P1: +27.6, +25.8, 32.22, 0.76, spin-polarised
F4-1 (one ordering of polymorph F4), P1: +48.3, +48.6, 32.86, 0.94, spin-polarised
F4-2 (one ordering of polymorph F4), P1: +55.8, +161.5, 32.40, 0.99, spin-polarised

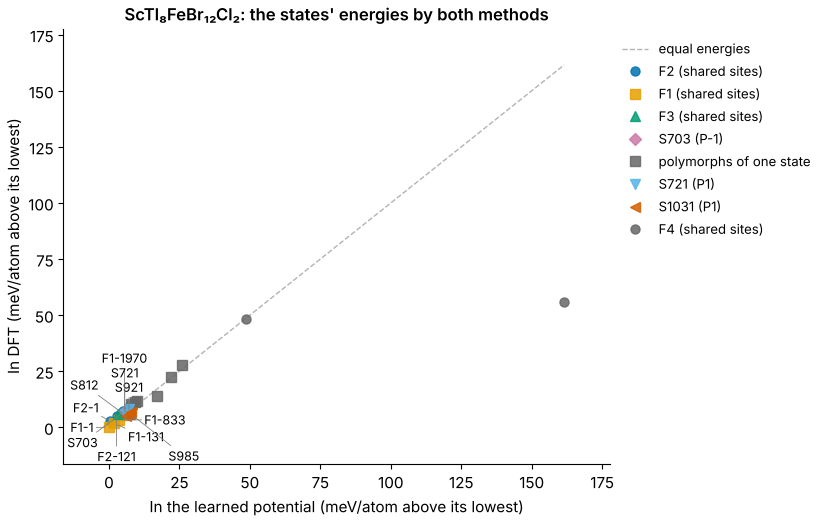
The static energies of the 30 states relaxed in r²SCAN+rVV10 against the learned potential's, by polymorph. Both put F1-1 lowest. After a common shift the two differ by 19.2 meV/atom, as a root mean square.

## Each polymorph's properties

Each polymorph has its own properties, averaged over its own orderings and no others. An ordering's share is the potential's, for all the orderings that it stands for, times the Boltzmann factor of what DFT changes in the energy of its cell. Where one ordering's DFT energy is rough, its polymorph keeps the potential's shares, and DFT moves no weight. An error of 1 meV per atom in a large cell is several kT, so DFT's shares can fall on one ordering by chance, and the average under the potential's own shares follows in brackets. The spread is that over the orderings. The polymorphs' properties are for static structures, with no thermal expansion and no shift of the gap by vibrations.

Polymorph F1 at 100 K: F1-1 95%, F1-131 5.0%. That is 1.1 effective orderings, and DFT moved 3.3% of the weight.
volume: 31.25 Å³/atom, spread 0.00 (31.25)
r²SCAN+rVV10 gap: 1.088 eV, spread 0.007 (1.087)
r²SCAN+rVV10 direct gap: 1.093 eV, spread 0.008 (1.092)
net moment: 0.208 μB/atom
mean inverse hole mass: 0.34 per electron mass, spread 0.04 (0.35)
mean inverse electron mass: 0.07 per electron mass, spread 0.01 (0.07)

Polymorph F1 at 200 K: F1-1 52%, F1-131 42%, F1-833 6.2%. That is 2.2 effective orderings, and DFT moved 8.0% of the weight.
volume: 31.25 Å³/atom, spread 0.01 (31.25)
r²SCAN+rVV10 gap: 1.071 eV, spread 0.025 (1.071)
r²SCAN+rVV10 direct gap: 1.074 eV, spread 0.026 (1.074)
net moment: 0.208 μB/atom
mean inverse hole mass: 0.42 per electron mass, spread 0.09 (0.43)
mean inverse electron mass: 0.09 per electron mass, spread 0.04 (0.09)

Polymorph F1 at 300 K: F1-131 50%, F1-833 26%, F1-1 21%, F1-1970 1.9%. That is 2.7 effective orderings, and DFT moved 9.4% of the weight.
volume: 31.26 Å³/atom, spread 0.03 (31.26)
r²SCAN+rVV10 gap: 1.049 eV, spread 0.034 (1.054)
r²SCAN+rVV10 direct gap: 1.050 eV, spread 0.035 (1.056)
net moment: 0.208 μB/atom
mean inverse hole mass: 0.48 per electron mass, spread 0.08 (0.48)
mean inverse electron mass: 0.13 per electron mass, spread 0.06 (0.11)

Polymorph F1 at 450 K: F1-833 45%, F1-131 37%, F1-1970 11%, F1-1 6.9%. That is 2.8 effective orderings, and DFT moved 8.3% of the weight.
volume: 31.29 Å³/atom, spread 0.05 (31.28)
r²SCAN+rVV10 gap: 1.033 eV, spread 0.034 (1.038)
r²SCAN+rVV10 direct gap: 1.034 eV, spread 0.035 (1.039)
net moment: 0.208 μB/atom
mean inverse hole mass: 0.52 per electron mass, spread 0.06 (0.52)
mean inverse electron mass: 0.15 per electron mass, spread 0.07 (0.14)

Polymorph F1 at 600 K: F1-833 48%, F1-131 26%, F1-1970 23%, F1-1 3.1%. That is 2.9 effective orderings, and DFT moved 5.4% of the weight.
volume: 31.31 Å³/atom, spread 0.06 (31.31)
r²SCAN+rVV10 gap: 1.031 eV, spread 0.034 (1.034)
r²SCAN+rVV10 direct gap: 1.031 eV, spread 0.033 (1.035)
net moment: 0.208 μB/atom
mean inverse hole mass: 0.54 per electron mass, spread 0.04 (0.54)
mean inverse electron mass: 0.16 per electron mass, spread 0.06 (0.15)

Polymorph F1 at 750 K: F1-833 45%, F1-1970 34%, F1-131 19%, F1-1 1.8%. That is 2.8 effective orderings, and DFT moved 3.7% of the weight.
volume: 31.33 Å³/atom, spread 0.07 (31.33)
r²SCAN+rVV10 gap: 1.032 eV, spread 0.033 (1.034)
r²SCAN+rVV10 direct gap: 1.033 eV, spread 0.033 (1.035)
net moment: 0.208 μB/atom
mean inverse hole mass: 0.55 per electron mass, spread 0.04 (0.55)
mean inverse electron mass: 0.16 per electron mass, spread 0.06 (0.15)

Polymorph F1 at 900 K: F1-833 42%, F1-1970 42%, F1-131 15%, F1-1 1.1%. That is 2.7 effective orderings, and DFT moved 2.8% of the weight.
volume: 31.34 Å³/atom, spread 0.07 (31.34)
r²SCAN+rVV10 gap: 1.034 eV, spread 0.033 (1.036)
r²SCAN+rVV10 direct gap: 1.035 eV, spread 0.033 (1.037)
net moment: 0.208 μB/atom
mean inverse hole mass: 0.55 per electron mass, spread 0.04 (0.55)
mean inverse electron mass: 0.16 per electron mass, spread 0.06 (0.15)

Polymorph F1 at 1050 K: F1-1970 48%, F1-833 39%, F1-131 12%. That is 2.5 effective orderings, and DFT moved 2.2% of the weight.
volume: 31.35 Å³/atom, spread 0.07 (31.35)
r²SCAN+rVV10 gap: 1.037 eV, spread 0.033 (1.038)
r²SCAN+rVV10 direct gap: 1.037 eV, spread 0.032 (1.039)
net moment: 0.208 μB/atom
mean inverse hole mass: 0.56 per electron mass, spread 0.03 (0.56)
mean inverse electron mass: 0.15 per electron mass, spread 0.06 (0.15)

Polymorph F1 at 1200 K: F1-1970 53%, F1-833 36%, F1-131 10%. That is 2.4 effective orderings, and DFT moved 1.8% of the weight.
volume: 31.36 Å³/atom, spread 0.07 (31.36)
r²SCAN+rVV10 gap: 1.039 eV, spread 0.032 (1.040)
r²SCAN+rVV10 direct gap: 1.039 eV, spread 0.032 (1.040)
net moment: 0.208 μB/atom
mean inverse hole mass: 0.56 per electron mass, spread 0.03 (0.56)
mean inverse electron mass: 0.15 per electron mass, spread 0.06 (0.15)

Polymorph F1 at 1500 K: F1-1970 60%, F1-833 31%, F1-131 7.9%. That is 2.1 effective orderings, and DFT moved 1.2% of the weight.
volume: 31.36 Å³/atom, spread 0.06 (31.37)
r²SCAN+rVV10 gap: 1.042 eV, spread 0.031 (1.043)
r²SCAN+rVV10 direct gap: 1.042 eV, spread 0.030 (1.043)
net moment: 0.208 μB/atom
mean inverse hole mass: 0.56 per electron mass, spread 0.03 (0.56)
mean inverse electron mass: 0.14 per electron mass, spread 0.06 (0.14)

Polymorph F1 at 1800 K: F1-1970 65%, F1-833 28%, F1-131 6.5%. That is 2.0 effective orderings, and DFT moved 0.9% of the weight.
volume: 31.37 Å³/atom, spread 0.06 (31.37)
r²SCAN+rVV10 gap: 1.044 eV, spread 0.030 (1.045)
r²SCAN+rVV10 direct gap: 1.044 eV, spread 0.030 (1.045)
net moment: 0.208 μB/atom
mean inverse hole mass: 0.57 per electron mass, spread 0.03 (0.57)
mean inverse electron mass: 0.14 per electron mass, spread 0.05 (0.14)

Polymorph F2 at 100 K: F2-1 99%, F2-121 1.0%. That is 1.0 effective orderings, and DFT moved 3.0% of the weight.
volume: 31.50 Å³/atom, spread 0.00 (31.50)
r²SCAN+rVV10 gap: 1.011 eV, spread 0.004 (1.010)
r²SCAN+rVV10 direct gap: 1.039 eV, spread 0.007 (1.036)
net moment: 0.208 μB/atom
mean inverse hole mass: 0.63 per electron mass, spread 0.01 (0.63)
mean inverse electron mass: 0.18 per electron mass, spread 0.00 (0.18)

Polymorph F2 at 200 K: F2-1 74%, F2-121 25%. That is 1.6 effective orderings, and DFT moved 15% of the weight.
volume: 31.50 Å³/atom, spread 0.01 (31.51)
r²SCAN+rVV10 gap: 1.000 eV, spread 0.018 (0.994)
r²SCAN+rVV10 direct gap: 1.021 eV, spread 0.031 (1.011)
net moment: 0.208 μB/atom
mean inverse hole mass: 0.62 per electron mass, spread 0.03 (0.61)
mean inverse electron mass: 0.17 per electron mass, spread 0.02 (0.16)

Polymorph F2 at 300 K: F2-121 51%, F2-1 39%, F2-580 9.1%. That is 2.3 effective orderings, and DFT moved 10% of the weight.
volume: 31.52 Å³/atom, spread 0.02 (31.52)
r²SCAN+rVV10 gap: 0.986 eV, spread 0.021 (0.982)
r²SCAN+rVV10 direct gap: 0.997 eV, spread 0.034 (0.990)
net moment: 0.208 μB/atom
mean inverse hole mass: 0.60 per electron mass, spread 0.03 (0.60)
mean inverse electron mass: 0.15 per electron mass, spread 0.02 (0.15)

Polymorph F2 at 450 K: F2-121 54%, F2-580 29%, F2-1 14%, F2-1089 3.0%. That is 2.5 effective orderings, and DFT moved 4.6% of the weight.
volume: 31.54 Å³/atom, spread 0.03 (31.54)
r²SCAN+rVV10 gap: 0.978 eV, spread 0.015 (0.977)
r²SCAN+rVV10 direct gap: 0.982 eV, spread 0.025 (0.980)
net moment: 0.208 μB/atom
mean inverse hole mass: 0.61 per electron mass, spread 0.04 (0.60)
mean inverse electron mass: 0.14 per electron mass, spread 0.02 (0.14)

Polymorph F2 at 600 K: F2-121 43%, F2-580 41%, F2-1089 9.2%, F2-1 6.6%. That is 2.7 effective orderings, and DFT moved 3.1% of the weight.
volume: 31.55 Å³/atom, spread 0.05 (31.55)
r²SCAN+rVV10 gap: 0.978 eV, spread 0.014 (0.977)
r²SCAN+rVV10 direct gap: 0.980 eV, spread 0.021 (0.980)
net moment: 0.208 μB/atom
mean inverse hole mass: 0.61 per electron mass, spread 0.05 (0.61)
mean inverse electron mass: 0.14 per electron mass, spread 0.01 (0.14)

Polymorph F2 at 750 K: F2-580 45%, F2-121 34%, F2-1089 17%, F2-1 3.7%. That is 2.8 effective orderings, and DFT moved 2.5% of the weight.
volume: 31.57 Å³/atom, spread 0.06 (31.57)
r²SCAN+rVV10 gap: 0.980 eV, spread 0.015 (0.980)
r²SCAN+rVV10 direct gap: 0.982 eV, spread 0.020 (0.982)
net moment: 0.208 μB/atom
mean inverse hole mass: 0.61 per electron mass, spread 0.05 (0.61)
mean inverse electron mass: 0.14 per electron mass, spread 0.01 (0.14)

Polymorph F2 at 900 K: F2-580 46%, F2-121 28%, F2-1089 24%, F2-1 2.3%. That is 2.9 effective orderings, and DFT moved 2.2% of the weight.
volume: 31.58 Å³/atom, spread 0.06 (31.58)
r²SCAN+rVV10 gap: 0.982 eV, spread 0.017 (0.982)
r²SCAN+rVV10 direct gap: 0.984 eV, spread 0.021 (0.985)
net moment: 0.208 μB/atom
mean inverse hole mass: 0.61 per electron mass, spread 0.05 (0.61)
mean inverse electron mass: 0.13 per electron mass, spread 0.01 (0.13)

Polymorph F2 at 1050 K: F2-580 45%, F2-1089 30%, F2-121 23%, F2-1 1.6%. That is 2.9 effective orderings, and DFT moved 1.9% of the weight.
volume: 31.59 Å³/atom, spread 0.07 (31.59)
r²SCAN+rVV10 gap: 0.984 eV, spread 0.017 (0.985)
r²SCAN+rVV10 direct gap: 0.987 eV, spread 0.021 (0.987)
net moment: 0.208 μB/atom
mean inverse hole mass: 0.61 per electron mass, spread 0.05 (0.61)
mean inverse electron mass: 0.13 per electron mass, spread 0.01 (0.13)

Polymorph F2 at 1200 K: F2-580 44%, F2-1089 35%, F2-121 20%, F2-1 1.2%. That is 2.8 effective orderings, and DFT moved 1.7% of the weight.
volume: 31.60 Å³/atom, spread 0.07 (31.60)
r²SCAN+rVV10 gap: 0.986 eV, spread 0.018 (0.987)
r²SCAN+rVV10 direct gap: 0.989 eV, spread 0.022 (0.990)
net moment: 0.208 μB/atom
mean inverse hole mass: 0.61 per electron mass, spread 0.05 (0.60)
mean inverse electron mass: 0.13 per electron mass, spread 0.01 (0.13)

Polymorph F2 at 1500 K: F2-1089 43%, F2-580 40%, F2-121 15%. That is 2.7 effective orderings, and DFT moved 1.4% of the weight.
volume: 31.61 Å³/atom, spread 0.07 (31.61)
r²SCAN+rVV10 gap: 0.989 eV, spread 0.018 (0.989)
r²SCAN+rVV10 direct gap: 0.992 eV, spread 0.022 (0.993)
net moment: 0.208 μB/atom
mean inverse hole mass: 0.60 per electron mass, spread 0.05 (0.60)
mean inverse electron mass: 0.13 per electron mass, spread 0.01 (0.13)

Polymorph F2 at 1800 K: F2-1089 49%, F2-580 38%, F2-121 13%. That is 2.5 effective orderings, and DFT moved 1.1% of the weight.
volume: 31.62 Å³/atom, spread 0.07 (31.62)
r²SCAN+rVV10 gap: 0.991 eV, spread 0.018 (0.991)
r²SCAN+rVV10 direct gap: 0.995 eV, spread 0.022 (0.995)
net moment: 0.208 μB/atom
mean inverse hole mass: 0.60 per electron mass, spread 0.05 (0.60)
mean inverse electron mass: 0.13 per electron mass, spread 0.01 (0.13)

Polymorph S1031 at 100 K, from its state S812 alone, its lowest in free energy:
volume: 30.60 Å³/atom
r²SCAN+rVV10 gap: 1.150 eV
r²SCAN+rVV10 direct gap: 1.177 eV
net moment: 0.208 μB/atom
mean inverse hole mass: 0.50 per electron mass
mean inverse electron mass: 0.13 per electron mass

Polymorph S1031 at 200 K, from its state S812 alone, its lowest in free energy:
volume: 30.60 Å³/atom
r²SCAN+rVV10 gap: 1.150 eV
r²SCAN+rVV10 direct gap: 1.177 eV
net moment: 0.208 μB/atom
mean inverse hole mass: 0.50 per electron mass
mean inverse electron mass: 0.13 per electron mass

Polymorph S1031 at 300 K, from its state S812 alone, its lowest in free energy:
volume: 30.60 Å³/atom
r²SCAN+rVV10 gap: 1.150 eV
r²SCAN+rVV10 direct gap: 1.177 eV
net moment: 0.208 μB/atom
mean inverse hole mass: 0.50 per electron mass
mean inverse electron mass: 0.13 per electron mass

Polymorph S1031 at 450 K, from its state S1031 alone, its lowest in free energy:
volume: 30.56 Å³/atom
r²SCAN+rVV10 gap: 1.144 eV
r²SCAN+rVV10 direct gap: 1.165 eV
net moment: 0.208 μB/atom
mean inverse hole mass: 0.51 per electron mass
mean inverse electron mass: 0.11 per electron mass

Polymorph S1031 at 600 K, from its state S1031 alone, its lowest in free energy:
volume: 30.56 Å³/atom
r²SCAN+rVV10 gap: 1.144 eV
r²SCAN+rVV10 direct gap: 1.165 eV
net moment: 0.208 μB/atom
mean inverse hole mass: 0.51 per electron mass
mean inverse electron mass: 0.11 per electron mass

Polymorph S1031 at 750 K, from its state S1031 alone, its lowest in free energy:
volume: 30.56 Å³/atom
r²SCAN+rVV10 gap: 1.144 eV
r²SCAN+rVV10 direct gap: 1.165 eV
net moment: 0.208 μB/atom
mean inverse hole mass: 0.51 per electron mass
mean inverse electron mass: 0.11 per electron mass

Polymorph S1031 at 900 K, from its state S1031 alone, its lowest in free energy:
volume: 30.56 Å³/atom
r²SCAN+rVV10 gap: 1.144 eV
r²SCAN+rVV10 direct gap: 1.165 eV
net moment: 0.208 μB/atom
mean inverse hole mass: 0.51 per electron mass
mean inverse electron mass: 0.11 per electron mass

Polymorph S1031 at 1050 K, from its state S1031 alone, its lowest in free energy:
volume: 30.56 Å³/atom
r²SCAN+rVV10 gap: 1.144 eV
r²SCAN+rVV10 direct gap: 1.165 eV
net moment: 0.208 μB/atom
mean inverse hole mass: 0.51 per electron mass
mean inverse electron mass: 0.11 per electron mass

Polymorph S1031 at 1200 K, from its state S1031 alone, its lowest in free energy:
volume: 30.56 Å³/atom
r²SCAN+rVV10 gap: 1.144 eV
r²SCAN+rVV10 direct gap: 1.165 eV
net moment: 0.208 μB/atom
mean inverse hole mass: 0.51 per electron mass
mean inverse electron mass: 0.11 per electron mass

Polymorph S1031 at 1500 K, from its state S1031 alone, its lowest in free energy:
volume: 30.56 Å³/atom
r²SCAN+rVV10 gap: 1.144 eV
r²SCAN+rVV10 direct gap: 1.165 eV
net moment: 0.208 μB/atom
mean inverse hole mass: 0.51 per electron mass
mean inverse electron mass: 0.11 per electron mass

Polymorph S1031 at 1800 K, from its state S1031 alone, its lowest in free energy:
volume: 30.56 Å³/atom
r²SCAN+rVV10 gap: 1.144 eV
r²SCAN+rVV10 direct gap: 1.165 eV
net moment: 0.208 μB/atom
mean inverse hole mass: 0.51 per electron mass
mean inverse electron mass: 0.11 per electron mass

Polymorph F3 at 100 K: F3-1 63%, F3-166 37%. That is 1.9 effective orderings, and DFT moved 21% of the weight.
volume: 31.81 Å³/atom, spread 0.03 (31.80)
r²SCAN+rVV10 gap: 0.969 eV, spread 0.004 (0.967)
r²SCAN+rVV10 direct gap: 0.969 eV, spread 0.004 (0.967)
net moment: 0.208 μB/atom
mean inverse hole mass: 1.11 per electron mass, spread 0.01 (1.11)
mean inverse electron mass: 0.20 per electron mass, spread 0.04 (0.22)

Polymorph F3 at 200 K: F3-166 68%, F3-1 30%, F3-642 2.0%. That is 1.8 effective orderings, and DFT moved 13% of the weight.
volume: 31.83 Å³/atom, spread 0.03 (31.82)
r²SCAN+rVV10 gap: 0.971 eV, spread 0.007 (0.970)
r²SCAN+rVV10 direct gap: 0.971 eV, spread 0.007 (0.970)
net moment: 0.208 μB/atom
mean inverse hole mass: 1.12 per electron mass, spread 0.01 (1.12)
mean inverse electron mass: 0.17 per electron mass, spread 0.04 (0.18)

Polymorph F3 at 300 K: F3-166 71%, F3-1 16%, F3-642 11%, F3-929 1.2%. That is 1.8 effective orderings, and DFT moved 5.9% of the weight.
volume: 31.84 Å³/atom, spread 0.03 (31.84)
r²SCAN+rVV10 gap: 0.968 eV, spread 0.014 (0.967)
r²SCAN+rVV10 direct gap: 0.968 eV, spread 0.013 (0.968)
net moment: 0.208 μB/atom
mean inverse hole mass: 1.13 per electron mass, spread 0.02 (1.12)
mean inverse electron mass: 0.16 per electron mass, spread 0.03 (0.17)

Polymorph F3 at 450 K: F3-166 57%, F3-642 27%, F3-929 8.4%, F3-1 7.8%. That is 2.4 effective orderings, and DFT moved 2.0% of the weight.
volume: 31.85 Å³/atom, spread 0.04 (31.85)
r²SCAN+rVV10 gap: 0.961 eV, spread 0.019 (0.961)
r²SCAN+rVV10 direct gap: 0.962 eV, spread 0.018 (0.962)
net moment: 0.208 μB/atom
mean inverse hole mass: 1.14 per electron mass, spread 0.03 (1.14)
mean inverse electron mass: 0.17 per electron mass, spread 0.03 (0.17)

Polymorph F3 at 600 K: F3-166 42%, F3-642 34%, F3-929 19%, F3-1 4.3%. That is 3.0 effective orderings, and DFT moved 1.0% of the weight.
volume: 31.85 Å³/atom, spread 0.05 (31.85)
r²SCAN+rVV10 gap: 0.958 eV, spread 0.021 (0.958)
r²SCAN+rVV10 direct gap: 0.959 eV, spread 0.019 (0.958)
net moment: 0.208 μB/atom
mean inverse hole mass: 1.15 per electron mass, spread 0.03 (1.15)
mean inverse electron mass: 0.18 per electron mass, spread 0.04 (0.18)

Polymorph F3 at 750 K: F3-642 35%, F3-166 32%, F3-929 30%, F3-1 2.7%. That is 3.1 effective orderings, and DFT moved 0.6% of the weight.
volume: 31.85 Å³/atom, spread 0.06 (31.85)
r²SCAN+rVV10 gap: 0.957 eV, spread 0.020 (0.957)
r²SCAN+rVV10 direct gap: 0.958 eV, spread 0.019 (0.958)
net moment: 0.208 μB/atom
mean inverse hole mass: 1.16 per electron mass, spread 0.03 (1.16)
mean inverse electron mass: 0.19 per electron mass, spread 0.04 (0.19)

Polymorph F3 at 900 K: F3-929 38%, F3-642 34%, F3-166 25%, F3-1 1.9%. That is 3.0 effective orderings, and DFT moved 0.4% of the weight.
volume: 31.84 Å³/atom, spread 0.06 (31.84)
r²SCAN+rVV10 gap: 0.957 eV, spread 0.020 (0.957)
r²SCAN+rVV10 direct gap: 0.958 eV, spread 0.019 (0.958)
net moment: 0.208 μB/atom
mean inverse hole mass: 1.17 per electron mass, spread 0.03 (1.17)
mean inverse electron mass: 0.20 per electron mass, spread 0.04 (0.20)

Polymorph F3 at 1050 K: F3-929 45%, F3-642 33%, F3-166 21%, F3-1 1.4%. That is 2.8 effective orderings, and DFT moved 0.3% of the weight.
volume: 31.84 Å³/atom, spread 0.06 (31.84)
r²SCAN+rVV10 gap: 0.957 eV, spread 0.020 (0.957)
r²SCAN+rVV10 direct gap: 0.958 eV, spread 0.019 (0.958)
net moment: 0.208 μB/atom
mean inverse hole mass: 1.17 per electron mass, spread 0.03 (1.17)
mean inverse electron mass: 0.20 per electron mass, spread 0.04 (0.20)

Polymorph F3 at 1200 K: F3-929 50%, F3-642 31%, F3-166 18%, F3-1 1.1%. That is 2.6 effective orderings, and DFT moved 0.2% of the weight.
volume: 31.83 Å³/atom, spread 0.06 (31.83)
r²SCAN+rVV10 gap: 0.958 eV, spread 0.019 (0.958)
r²SCAN+rVV10 direct gap: 0.959 eV, spread 0.018 (0.959)
net moment: 0.208 μB/atom
mean inverse hole mass: 1.17 per electron mass, spread 0.03 (1.17)
mean inverse electron mass: 0.21 per electron mass, spread 0.04 (0.21)

Polymorph F3 at 1500 K: F3-929 58%, F3-642 28%, F3-166 14%. That is 2.3 effective orderings, and DFT moved 0.1% of the weight.
volume: 31.82 Å³/atom, spread 0.06 (31.82)
r²SCAN+rVV10 gap: 0.959 eV, spread 0.019 (0.959)
r²SCAN+rVV10 direct gap: 0.960 eV, spread 0.018 (0.960)
net moment: 0.208 μB/atom
mean inverse hole mass: 1.18 per electron mass, spread 0.02 (1.18)
mean inverse electron mass: 0.21 per electron mass, spread 0.04 (0.21)

Polymorph F3 at 1800 K: F3-929 62%, F3-642 26%, F3-166 11%. That is 2.1 effective orderings, and DFT moved 0.1% of the weight.
volume: 31.82 Å³/atom, spread 0.06 (31.82)
r²SCAN+rVV10 gap: 0.960 eV, spread 0.018 (0.960)
r²SCAN+rVV10 direct gap: 0.961 eV, spread 0.017 (0.961)
net moment: 0.208 μB/atom
mean inverse hole mass: 1.18 per electron mass, spread 0.02 (1.18)
mean inverse electron mass: 0.22 per electron mass, spread 0.04 (0.22)

Polymorph S921, which is taken as one ordered structure:
volume: 30.67 Å³/atom
r²SCAN+rVV10 gap: 1.125 eV
r²SCAN+rVV10 direct gap: 1.137 eV
net moment: 0.208 μB/atom
mean inverse hole mass: 0.82 per electron mass
mean inverse electron mass: 0.16 per electron mass

Polymorph S721, which is taken as one ordered structure:
volume: 31.70 Å³/atom
r²SCAN+rVV10 gap: 1.123 eV
r²SCAN+rVV10 direct gap: 1.167 eV
net moment: 0.208 μB/atom
mean inverse hole mass: 0.68 per electron mass
mean inverse electron mass: 0.12 per electron mass

Polymorph S703 at 100 K, from its state S703 alone, its lowest in free energy:
volume: 31.79 Å³/atom
r²SCAN+rVV10 gap: 1.091 eV
r²SCAN+rVV10 direct gap: 1.115 eV
net moment: 0.208 μB/atom
mean inverse hole mass: 0.50 per electron mass
mean inverse electron mass: 0.12 per electron mass

Polymorph S703 at 200 K, from its state S703 alone, its lowest in free energy:
volume: 31.79 Å³/atom
r²SCAN+rVV10 gap: 1.091 eV
r²SCAN+rVV10 direct gap: 1.115 eV
net moment: 0.208 μB/atom
mean inverse hole mass: 0.50 per electron mass
mean inverse electron mass: 0.12 per electron mass

Polymorph S703 at 300 K, from its state S703 alone, its lowest in free energy:
volume: 31.79 Å³/atom
r²SCAN+rVV10 gap: 1.091 eV
r²SCAN+rVV10 direct gap: 1.115 eV
net moment: 0.208 μB/atom
mean inverse hole mass: 0.50 per electron mass
mean inverse electron mass: 0.12 per electron mass

Polymorph S703 at 450 K, from its state S703 alone, its lowest in free energy:
volume: 31.79 Å³/atom
r²SCAN+rVV10 gap: 1.091 eV
r²SCAN+rVV10 direct gap: 1.115 eV
net moment: 0.208 μB/atom
mean inverse hole mass: 0.50 per electron mass
mean inverse electron mass: 0.12 per electron mass

Polymorph S703 at 600 K, from its state S703 alone, its lowest in free energy:
volume: 31.79 Å³/atom
r²SCAN+rVV10 gap: 1.091 eV
r²SCAN+rVV10 direct gap: 1.115 eV
net moment: 0.208 μB/atom
mean inverse hole mass: 0.50 per electron mass
mean inverse electron mass: 0.12 per electron mass

Polymorph S703 at 750 K, from its state S1120 alone, its lowest in free energy:
volume: 32.15 Å³/atom
r²SCAN+rVV10 gap: 1.104 eV
r²SCAN+rVV10 direct gap: 1.129 eV
net moment: 0.208 μB/atom
mean inverse hole mass: 0.56 per electron mass
mean inverse electron mass: 0.05 per electron mass

Polymorph S703 at 900 K, from its state S1120 alone, its lowest in free energy:
volume: 32.15 Å³/atom
r²SCAN+rVV10 gap: 1.104 eV
r²SCAN+rVV10 direct gap: 1.129 eV
net moment: 0.208 μB/atom
mean inverse hole mass: 0.56 per electron mass
mean inverse electron mass: 0.05 per electron mass

Polymorph S703 at 1050 K, from its state S1120 alone, its lowest in free energy:
volume: 32.15 Å³/atom
r²SCAN+rVV10 gap: 1.104 eV
r²SCAN+rVV10 direct gap: 1.129 eV
net moment: 0.208 μB/atom
mean inverse hole mass: 0.56 per electron mass
mean inverse electron mass: 0.05 per electron mass

Polymorph S703 at 1200 K, from its state S1120 alone, its lowest in free energy:
volume: 32.15 Å³/atom
r²SCAN+rVV10 gap: 1.104 eV
r²SCAN+rVV10 direct gap: 1.129 eV
net moment: 0.208 μB/atom
mean inverse hole mass: 0.56 per electron mass
mean inverse electron mass: 0.05 per electron mass

Polymorph S703 at 1500 K, from its state S1120 alone, its lowest in free energy:
volume: 32.15 Å³/atom
r²SCAN+rVV10 gap: 1.104 eV
r²SCAN+rVV10 direct gap: 1.129 eV
net moment: 0.208 μB/atom
mean inverse hole mass: 0.56 per electron mass
mean inverse electron mass: 0.05 per electron mass

Polymorph S703 at 1800 K, from its state S1120 alone, its lowest in free energy:
volume: 32.15 Å³/atom
r²SCAN+rVV10 gap: 1.104 eV
r²SCAN+rVV10 direct gap: 1.129 eV
net moment: 0.208 μB/atom
mean inverse hole mass: 0.56 per electron mass
mean inverse electron mass: 0.05 per electron mass

Polymorph S940, which is taken as one ordered structure:
volume: 31.77 Å³/atom
r²SCAN+rVV10 gap: 1.063 eV
r²SCAN+rVV10 direct gap: 1.154 eV
net moment: 0.208 μB/atom
mean inverse hole mass: 0.83 per electron mass
mean inverse electron mass: 0.10 per electron mass

Polymorph S1024, which is taken as one ordered structure:
volume: 31.97 Å³/atom
r²SCAN+rVV10 gap: 1.081 eV
r²SCAN+rVV10 direct gap: 1.139 eV
net moment: 0.208 μB/atom
mean inverse hole mass: 0.79 per electron mass
mean inverse electron mass: 0.17 per electron mass

Polymorph S1217, which is taken as one ordered structure:
volume: 32.02 Å³/atom
r²SCAN+rVV10 gap: 1.059 eV
r²SCAN+rVV10 direct gap: 1.111 eV
net moment: 0.208 μB/atom
mean inverse hole mass: 0.86 per electron mass
mean inverse electron mass: 0.17 per electron mass

Polymorph S1085, which is taken as one ordered structure, from its state S1375:
volume: 31.80 Å³/atom
r²SCAN+rVV10 gap: 1.071 eV
r²SCAN+rVV10 direct gap: 1.135 eV
net moment: 0.208 μB/atom
mean inverse hole mass: 0.73 per electron mass
mean inverse electron mass: 0.10 per electron mass

Polymorph S1852, which is taken as one ordered structure:
volume: 31.75 Å³/atom
r²SCAN+rVV10 gap: 1.033 eV
r²SCAN+rVV10 direct gap: 1.054 eV
net moment: 0.208 μB/atom
mean inverse hole mass: 0.57 per electron mass
mean inverse electron mass: 0.14 per electron mass

Polymorph S1900, which is taken as one ordered structure:
volume: 32.18 Å³/atom
r²SCAN+rVV10 gap: 0.902 eV
r²SCAN+rVV10 direct gap: 0.902 eV
net moment: 0.208 μB/atom
mean inverse hole mass: 1.66 per electron mass
mean inverse electron mass: 0.10 per electron mass

Polymorph S1932, which is taken as one ordered structure:
volume: 32.22 Å³/atom
r²SCAN+rVV10 gap: 0.762 eV
r²SCAN+rVV10 direct gap: 0.762 eV
net moment: 0.208 μB/atom
mean inverse hole mass: 1.25 per electron mass
mean inverse electron mass: 0.53 per electron mass

Polymorph F4, from its one ordering with a weight in DFT, F4-2 (the check at the end moves that weight to F4-1):
volume: 32.40 Å³/atom
r²SCAN+rVV10 gap: 0.987 eV
r²SCAN+rVV10 direct gap: 1.057 eV
net moment: 0.208 μB/atom
mean inverse hole mass: 0.96 per electron mass
mean inverse electron mass: 0.27 per electron mass

The average r²SCAN+rVV10 gap of polymorph F2 at 300 K, as each ordering's share times its value:
F2-121: 0.5132 × 0.969 = 0.4971
F2-1: 0.3937 × 1.011 = 0.3981
F2-580: 0.0911 × 0.974 = 0.0888
F2-1089: 0.0020 × 1.009 = 0.0020
The sum is 0.9861 over shares of 1.0000, which gives 0.986 eV.

The average r²SCAN+rVV10 gap of polymorph F2 at 900 K, as each ordering's share times its value:
F2-580: 0.4618 × 0.974 = 0.4499
F2-121: 0.2769 × 0.969 = 0.2682
F2-1089: 0.2381 × 1.009 = 0.2403
F2-1: 0.0232 × 1.011 = 0.0235
The sum is 0.9820 over shares of 1.0000, which gives 0.982 eV.

The average r²SCAN+rVV10 gap of polymorph F1 at 300 K, as each ordering's share times its value:
F1-131: 0.5048 × 1.059 = 0.5344
F1-833: 0.2642 × 0.996 = 0.2631
F1-1: 0.2119 × 1.090 = 0.2310
F1-1970: 0.0192 × 1.063 = 0.0204
The sum is 1.0489 over shares of 1.0001, which gives 1.049 eV.

The average r²SCAN+rVV10 gap of polymorph F1 at 900 K, as each ordering's share times its value:
F1-833: 0.4202 × 0.996 = 0.4185
F1-1970: 0.4191 × 1.063 = 0.4455
F1-131: 0.1494 × 1.059 = 0.1582
F1-1: 0.0114 × 1.090 = 0.0124
The sum is 1.0346 over shares of 1.0001, which gives 1.034 eV.

The average r²SCAN+rVV10 gap of polymorph F3 at 300 K, as each ordering's share times its value:
F3-166: 0.7128 × 0.974 = 0.6944
F3-1: 0.1641 × 0.965 = 0.1584
F3-642: 0.1111 × 0.929 = 0.1032
F3-929: 0.0119 × 0.970 = 0.0115
The sum is 0.9676 over shares of 0.9999, which gives 0.968 eV.

The average r²SCAN+rVV10 gap of polymorph F3 at 900 K, as each ordering's share times its value:
F3-929: 0.3835 × 0.970 = 0.3720
F3-642: 0.3450 × 0.929 = 0.3206
F3-166: 0.2529 × 0.974 = 0.2464
F3-1: 0.0185 × 0.965 = 0.0179
The sum is 0.9568 over shares of 0.9999, which gives 0.957 eV.

The mean density of states of polymorph F2 at 300 K, per eV and atom, every 0.2 eV from -8 eV, with each ordering's valence top or Fermi level at 0:
0.00 0.00 0.00 0.00 0.00 0.00 0.00 0.00 0.00 0.00 0.00 0.00 0.01 0.17 0.61 0.58 0.58 0.88 0.86 0.57 0.30 0.19 0.15 0.32 0.57 0.94 1.02 0.96 0.91 0.91 1.04 0.96 1.17 1.37 1.42 1.38 1.20 0.96 0.82 0.76 0.25 0.01 0.00 0.00 0.02 0.37 0.22 0.03 0.16 0.16 0.08 0.00 0.00 0.00 0.01 0.29 0.78 0.19 0.16 0.35 0.52 0.66 0.74 0.74 0.67 0.86 0.78 0.73 0.77 0.73

The mean density of states of polymorph F2 at 900 K, per eV and atom, every 0.2 eV from -8 eV, with each ordering's valence top or Fermi level at 0:
0.00 0.00 0.00 0.00 0.00 0.00 0.00 0.00 0.00 0.00 0.00 0.00 0.02 0.28 0.64 0.46 0.60 0.89 0.85 0.55 0.30 0.17 0.13 0.37 0.65 0.89 0.98 0.92 0.91 0.95 1.06 0.99 1.16 1.35 1.42 1.35 1.21 0.98 0.81 0.73 0.23 0.01 0.00 0.00 0.03 0.40 0.19 0.02 0.15 0.18 0.07 0.00 0.00 0.00 0.01 0.36 0.79 0.11 0.17 0.36 0.55 0.68 0.73 0.71 0.69 0.86 0.77 0.74 0.78 0.72

The mean density of states of polymorph F1 at 300 K, per eV and atom, every 0.2 eV from -8 eV, with each ordering's valence top or Fermi level at 0:
0.00 0.00 0.00 0.00 0.00 0.00 0.00 0.00 0.00 0.00 0.00 0.00 0.00 0.07 0.50 0.75 0.75 0.77 0.64 0.53 0.48 0.27 0.13 0.25 0.50 0.97 1.00 1.05 1.06 0.88 0.85 0.96 1.12 1.28 1.47 1.46 1.24 0.95 0.88 0.81 0.27 0.01 0.00 0.00 0.00 0.23 0.37 0.02 0.11 0.23 0.07 0.00 0.00 0.00 0.00 0.11 0.74 0.39 0.14 0.38 0.56 0.66 0.63 0.68 0.72 0.73 0.70 0.68 0.72 0.68

The mean density of states of polymorph F1 at 900 K, per eV and atom, every 0.2 eV from -8 eV, with each ordering's valence top or Fermi level at 0:
0.00 0.00 0.00 0.00 0.00 0.00 0.00 0.00 0.00 0.00 0.00 0.00 0.00 0.11 0.55 0.68 0.75 0.75 0.64 0.54 0.48 0.24 0.11 0.28 0.54 0.91 0.99 1.06 1.05 0.87 0.88 0.98 1.11 1.28 1.46 1.49 1.25 0.93 0.88 0.80 0.24 0.01 0.00 0.00 0.01 0.24 0.36 0.02 0.10 0.24 0.08 0.00 0.00 0.00 0.00 0.13 0.82 0.29 0.15 0.39 0.57 0.66 0.65 0.68 0.72 0.74 0.69 0.67 0.74 0.67

The mean density of states of polymorph F3 at 300 K, per eV and atom, every 0.2 eV from -8 eV, with each ordering's valence top or Fermi level at 0:
0.00 0.00 0.00 0.00 0.00 0.00 0.00 0.00 0.00 0.00 0.00 0.00 0.02 0.27 0.64 0.55 0.75 0.84 0.80 0.47 0.31 0.13 0.14 0.31 0.72 1.07 1.03 1.01 0.96 0.83 0.94 1.04 1.24 1.33 1.42 1.48 1.18 0.89 0.85 0.60 0.09 0.00 0.00 0.00 0.04 0.43 0.16 0.02 0.16 0.19 0.04 0.00 0.00 0.00 0.00 0.26 0.83 0.20 0.27 0.47 0.52 0.60 0.67 0.68 0.71 0.76 0.75 0.77 0.70 0.76

The mean density of states of polymorph F3 at 900 K, per eV and atom, every 0.2 eV from -8 eV, with each ordering's valence top or Fermi level at 0:
0.00 0.00 0.00 0.00 0.00 0.00 0.00 0.00 0.00 0.00 0.00 0.00 0.04 0.34 0.64 0.55 0.75 0.81 0.79 0.44 0.28 0.13 0.15 0.42 0.75 0.95 1.01 1.03 0.97 0.85 0.93 1.05 1.25 1.34 1.44 1.47 1.16 0.91 0.85 0.52 0.07 0.00 0.00 0.00 0.05 0.42 0.15 0.02 0.16 0.20 0.03 0.00 0.00 0.00 0.01 0.40 0.76 0.14 0.29 0.46 0.55 0.62 0.69 0.68 0.72 0.74 0.74 0.76 0.71 0.76

The mean density of states of polymorph F4 at 300 K, per eV and atom, every 0.2 eV from -8 eV, with each ordering's valence top or Fermi level at 0:
0.00 0.00 0.00 0.00 0.00 0.00 0.00 0.00 0.00 0.00 0.00 0.00 0.05 0.44 0.71 0.70 0.65 0.53 0.62 0.50 0.31 0.23 0.10 0.34 0.65 0.67 0.87 0.95 1.14 1.12 0.91 1.00 1.02 1.21 1.36 1.40 1.36 1.18 1.00 0.69 0.15 0.00 0.00 0.00 0.01 0.29 0.31 0.02 0.10 0.24 0.08 0.00 0.00 0.00 0.00 0.16 0.88 0.52 0.50 0.53 0.49 0.54 0.58 0.67 0.65 0.67 0.62 0.59 0.57 0.63 0.55 0.55 0.62 0.45 0.49 0.38 0.37 0.32 0.14 0.23 0.36 0.54 0.51 0.65

The mean density of states of polymorph F4 at 900 K, per eV and atom, every 0.2 eV from -8 eV, with each ordering's valence top or Fermi level at 0:
0.00 0.00 0.00 0.00 0.00 0.00 0.00 0.00 0.00 0.00 0.00 0.00 0.05 0.44 0.71 0.70 0.65 0.53 0.62 0.50 0.31 0.23 0.10 0.34 0.65 0.67 0.87 0.95 1.14 1.12 0.91 1.00 1.02 1.21 1.36 1.40 1.36 1.18 1.00 0.69 0.15 0.00 0.00 0.00 0.01 0.29 0.31 0.02 0.10 0.24 0.08 0.00 0.00 0.00 0.00 0.16 0.88 0.52 0.50 0.53 0.49 0.54 0.58 0.67 0.65 0.67 0.62 0.59 0.57 0.63 0.55 0.55 0.62 0.45 0.49 0.38 0.37 0.32 0.14 0.23 0.36 0.54 0.51 0.65

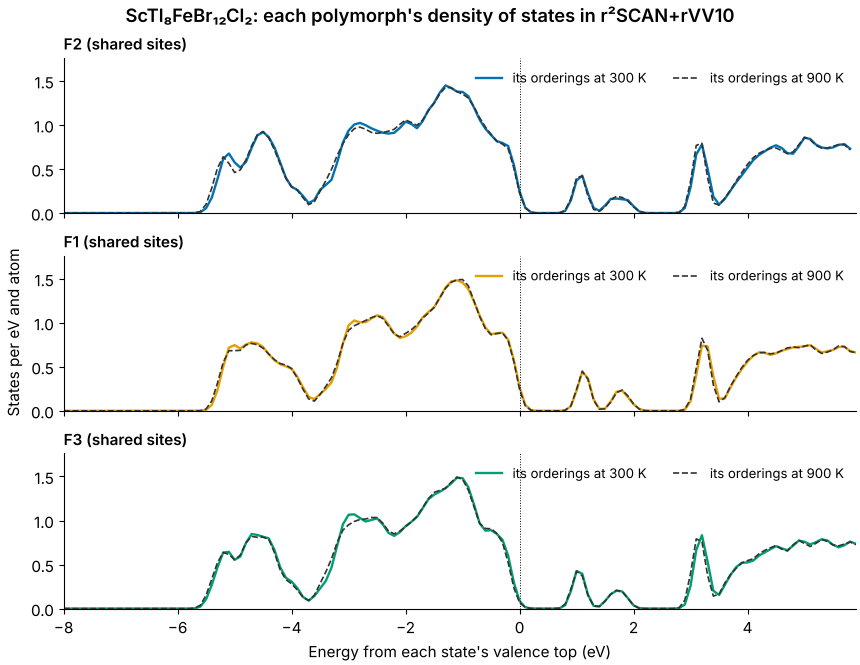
The density of states of F2, F1 and F3, the lowest 3 polymorphs in the potential at 300 K that have DFT. F2, F1 and F3 are each averaged over its own static orderings, as weighted at 300 and 900 K. Each state's valence top is put at 0, and each is smeared by 0.1 eV.

A check of the orderings' shares in the averages from VASP (r2SCAN+rVV10), printed by the script:
polymorph F4:
     state meV/atom  used 300 K  corrected  used 900 K  corrected
      F4-1     48.3       0.000      1.000       0.000      0.995
      F4-2     55.8       1.000      0.000       1.000      0.005
mean gap at 300 K: used 0.987, corrected 0.941 eV
mean volume at 300 K: used 32.405, corrected 32.862 Å³/atom
free energy above the lowest polymorph at 300 K: used 43.6, corrected 45.6 meV/atom
Each ordering's weight goes to the DFT state nearest to it in the potential's energy. The shares used in the other outputs took the states' energies after a further relaxation, which the orderings hadn't had, and so misplace weight. The corrected ones take the search's energies for both.
